# The search for the structures of Fe5Pd4O2F14

The nominal charges in Fe5Pd4O2F14 are Fe +2, Pd +2, O -2 and F -1. A search relaxed 34096 starts, in cells of up to 50 atoms, and found 4469 distinct states, numbered from the lowest. These energies come from a learned interatomic potential, not from DFT, and are for static structures at zero pressure. They are in meV per atom above the lowest state. A structure is given by its space group, its conventional cell in Å and degrees, and one atom of each site, with its Wyckoff position and fractional coordinates. Wave vectors and meshes refer to the primitive cell that was calculated, which isn't always the one printed. An atom's neighbours are those within 1.2 times the distance of its nearest, with each distance scaled by the two atoms' covalent radii, and any within the sum of those radii.

## The course of the search

Of the states, 10 lie within 5 meV/atom of the lowest, 22 within 10, 128 within 25, 771 within 50 and 2616 within 100. After the first search, 3 more lineages each began from starts of their own, and then all were merged. Before the merger the first search ended at +23.1 meV/atom, and the others at +42.7, +40.7 and 0.0. No start reached the lowest state directly: it came from changing or reordering another, so a lower state may well exist. Within 50 meV/atom of it, starts reached 771 states, 486 of them only once and 92 twice. By the Chao1 estimate about 1267 more in that range were missed.

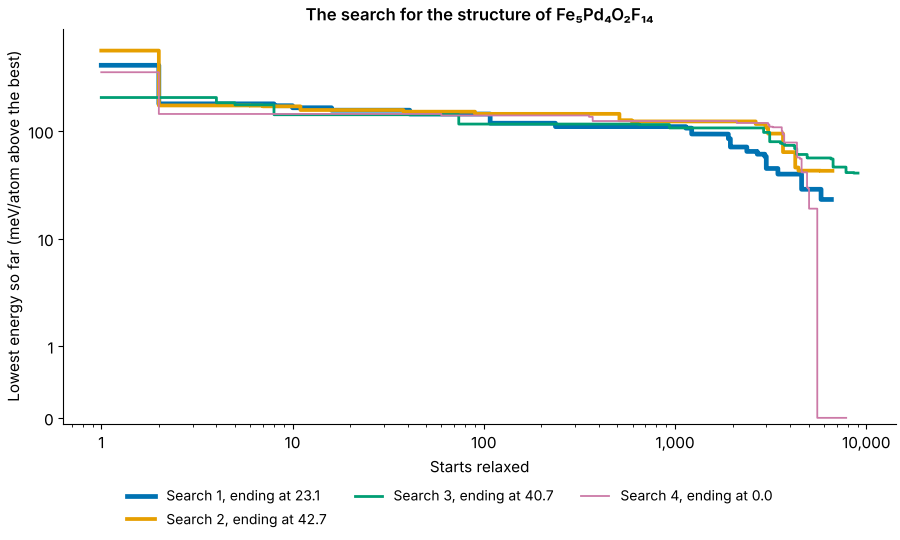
The lowest energy against the number of starts in 4 independent searches, which ended at 23.1, 42.7, 40.7 and 0.0 meV/atom above the lowest state. They were then merged, and 3,960 more starts, not shown, found nothing lower. The energy axis is linear up to 1 meV/atom and logarithmic above.

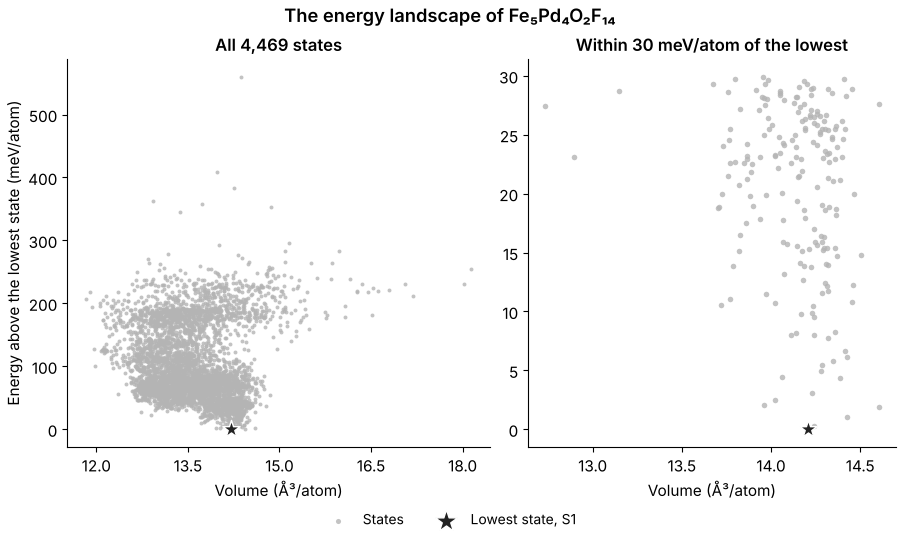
The energy and volume of the 4,469 states that the search relaxed fully, of which 193 lie within 30 meV/atom of the lowest. The lowest, S1, has space group Cc and 14.21 Å³/atom. Only the lower starts were followed to the end, so high states are under-counted.

## The low-lying structures

S1, with 50 atoms in the cell that was calculated:
Cc; a 9.215, b 5.593, c 27.748, α 90.0, β 96.5, γ 90.0
Fe 4a 0.016 0.012 0.389
Fe 4a 0.033 0.486 0.096
Fe 4a 0.141 0.497 0.317
Fe 4a 0.274 0.001 0.742
Fe 4a 0.407 0.501 0.168
Pd 4a 0.524 0.297 0.993
Pd 4a 0.525 0.797 0.992
Pd 4a 0.774 0.046 0.993
Pd 4a 0.274 0.955 0.492
O 4a 0.116 0.546 0.038
O 4a 0.433 0.454 0.447
F 4a 0.856 0.787 0.217
F 4a 0.091 0.930 0.705
F 4a 0.332 0.202 0.691
F 4a 0.825 0.935 0.854
F 4a 0.957 0.429 0.280
F 4a 0.223 0.433 0.131
F 4a 0.500 0.768 0.639
F 4a 0.579 0.182 0.872
F 4a 0.716 0.700 0.294
F 4a 0.969 0.180 0.113
F 4a 0.215 0.045 0.921
F 4a 0.049 0.767 0.346
F 4a 0.693 0.789 0.768
F 4a 0.834 0.545 0.064
Fe has 5 or 6 O/F at 1.88–1.97 Å; Pd has 2 O/F at 1.99–2.03 Å.
Volume 14.21 Å³/atom. Energy 0.0 meV/atom.
By those neighbours, the Fe polyhedra share corners with one another and form sheets; the Pd polyhedra share corners with one another and form isolated groups and sheets. All the bonds between cations and anions together form a three-dimensional network.

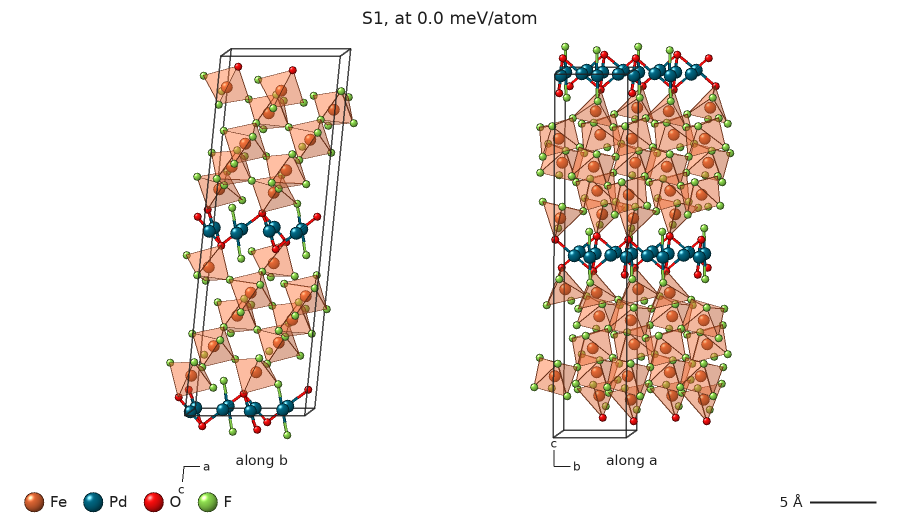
S1, at 0.0 meV/atom, seen along b (left) and along a (right), with its conventional cell outlined. Polyhedra are drawn round Fe.

S2, with 50 atoms in the cell that was calculated:
P1; a 5.387, b 5.392, c 27.720, α 89.4, β 85.3, γ 62.6
Fe 0.850 0.973 0.390
Fe 0.588 0.562 0.096
Fe 0.353 0.971 0.890
Fe 0.089 0.560 0.597
Fe 0.521 0.625 0.318
Fe 0.722 0.265 0.743
Fe 0.024 0.623 0.818
Fe 0.916 0.910 0.169
Fe 0.219 0.268 0.243
Fe 0.419 0.907 0.669
Pd 0.470 0.767 0.993
Pd 0.470 0.266 0.493
Pd 0.970 0.267 0.993
Pd 0.970 0.766 0.493
Pd 0.970 0.767 0.993
Pd 0.970 0.266 0.493
Pd 0.470 0.766 0.493
Pd 0.470 0.267 0.993
O 0.774 0.600 0.038
O 0.666 0.933 0.448
O 0.274 0.599 0.538
O 0.166 0.934 0.948
F 0.120 0.535 0.192
F 0.638 0.019 0.706
F 0.624 0.532 0.691
F 0.242 0.736 0.855
F 0.302 0.514 0.280
F 0.698 0.798 0.131
F 0.264 0.273 0.640
F 0.736 0.730 0.872
F 0.828 0.471 0.268
F 0.609 0.064 0.218
F 0.739 0.738 0.355
F 0.764 0.276 0.140
F 0.707 0.802 0.614
F 0.470 0.220 0.922
F 0.233 0.732 0.372
F 0.112 0.061 0.718
F 0.135 0.022 0.206
F 0.820 0.998 0.795
F 0.331 0.470 0.768
F 0.968 0.221 0.422
F 0.805 0.512 0.780
F 0.318 0.000 0.295
F 0.675 0.260 0.347
F 0.470 0.314 0.064
F 0.178 0.257 0.846
F 0.200 0.795 0.632
F 0.971 0.312 0.564
F 0.205 0.803 0.114
Fe has 5 or 6 O/F at 1.87–1.97 Å; Pd has 2 O/F at 1.99–2.03 Å.
Volume 14.24 Å³/atom. Energy +0.2 meV/atom.
By those neighbours, the Fe polyhedra share corners with one another and form sheets; the Pd polyhedra share corners with one another and form isolated groups and sheets. All the bonds between cations and anions together form a three-dimensional network.

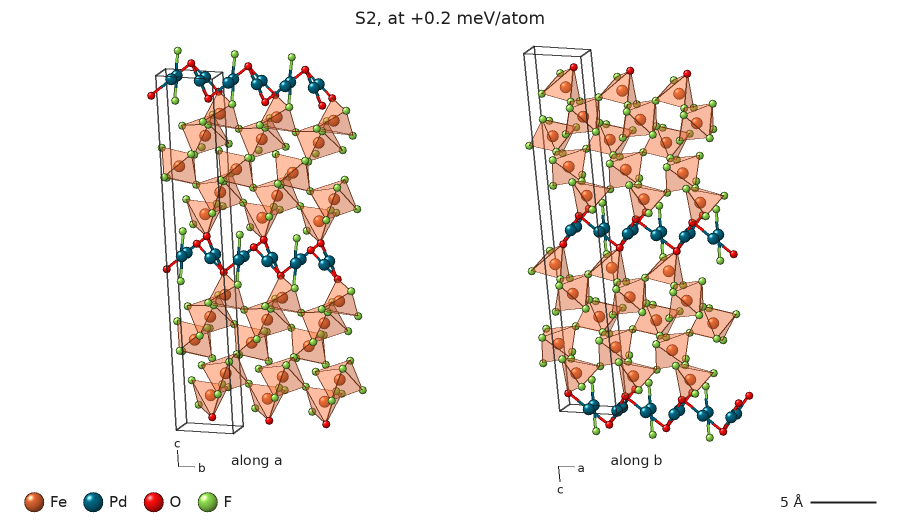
S2, at +0.2 meV/atom, seen along a (left) and along b (right), with its conventional cell outlined. Polyhedra are drawn round Fe.

S3, with 50 atoms in the cell that was calculated:
P-1; a 5.380, b 5.387, c 28.084, α 84.7, β 84.9, γ 63.0
Fe 2i 0.774 0.742 0.145
Fe 2i 0.775 0.737 0.650
Fe 2i 0.132 0.134 0.074
Fe 1h 0.500 0.500 0.500
Fe 2i 0.130 0.129 0.576
Fe 1e 0.500 0.500 0.000
Pd 2i 0.534 0.961 0.753
Pd 2i 0.966 0.539 0.247
Pd 2i 0.033 0.961 0.753
Pd 2i 0.466 0.538 0.247
O 2i 0.195 0.121 0.797
O 2i 0.128 0.198 0.291
F 2i 0.706 0.133 0.975
F 2i 0.208 0.622 0.455
F 2i 0.746 0.180 0.464
F 2i 0.917 0.979 0.616
F 2i 0.251 0.383 0.037
F 2i 0.987 0.116 0.890
F 2i 0.954 0.581 0.379
F 2i 0.451 0.917 0.614
F 2i 0.762 0.358 0.051
F 2i 0.982 0.624 0.872
F 2i 0.593 0.518 0.683
F 2i 0.492 0.957 0.103
F 2i 0.342 0.278 0.535
F 2i 0.522 0.596 0.177
Fe has 5 or 6 O/F at 1.87–1.97 Å; Pd has 2 O/F at 1.99–2.03 Å.
Volume 14.43 Å³/atom. Energy +1.1 meV/atom.
By those neighbours, the Fe polyhedra share corners with one another and form sheets; the Pd polyhedra share corners with one another and form isolated groups and sheets. All the bonds between cations and anions together form a three-dimensional network.

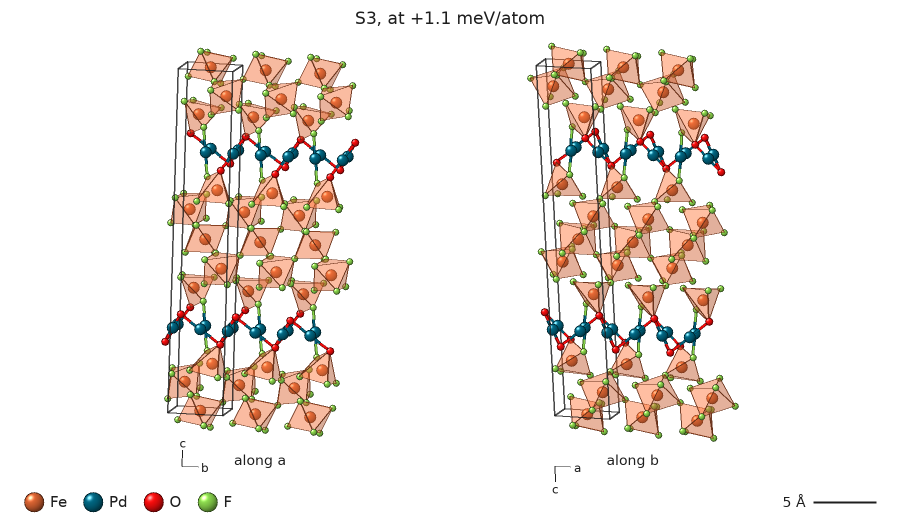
S3, at +1.1 meV/atom, seen along a (left) and along b (right), with its conventional cell outlined. Polyhedra are drawn round Fe.

S4, with 50 atoms in the cell that was calculated:
P-1; a 5.375, b 5.377, c 28.392, α 84.9, β 85.1, γ 63.5
Fe 2i 0.748 0.770 0.148
Fe 2i 0.772 0.738 0.648
Fe 2i 0.133 0.130 0.075
Fe 1h 0.500 0.500 0.500
Fe 2i 0.130 0.129 0.575
Fe 1e 0.500 0.500 0.000
Pd 2i 0.534 0.962 0.750
Pd 2i 0.966 0.538 0.250
Pd 2i 0.033 0.962 0.750
Pd 2i 0.465 0.539 0.250
O 2i 0.195 0.123 0.794
O 2i 0.128 0.199 0.294
F 2i 0.626 0.196 0.958
F 2i 0.205 0.623 0.456
F 2i 0.744 0.183 0.464
F 2i 0.913 0.981 0.615
F 2i 0.267 0.356 0.035
F 2i 0.004 0.097 0.885
F 2i 0.956 0.579 0.381
F 2i 0.446 0.919 0.614
F 2i 0.811 0.262 0.038
F 2i 0.068 0.564 0.883
F 2i 0.593 0.516 0.680
F 2i 0.437 0.037 0.117
F 2i 0.346 0.275 0.535
F 2i 0.519 0.598 0.181
Fe has 5 or 6 O/F at 1.87–1.97 Å; Pd has 2 O/F at 1.99–2.02 Å.
Volume 14.60 Å³/atom. Energy +1.9 meV/atom.
By those neighbours, the Fe polyhedra share corners with one another and form sheets; the Pd polyhedra share corners with one another and form isolated groups and sheets. All the bonds between cations and anions together form a three-dimensional network.

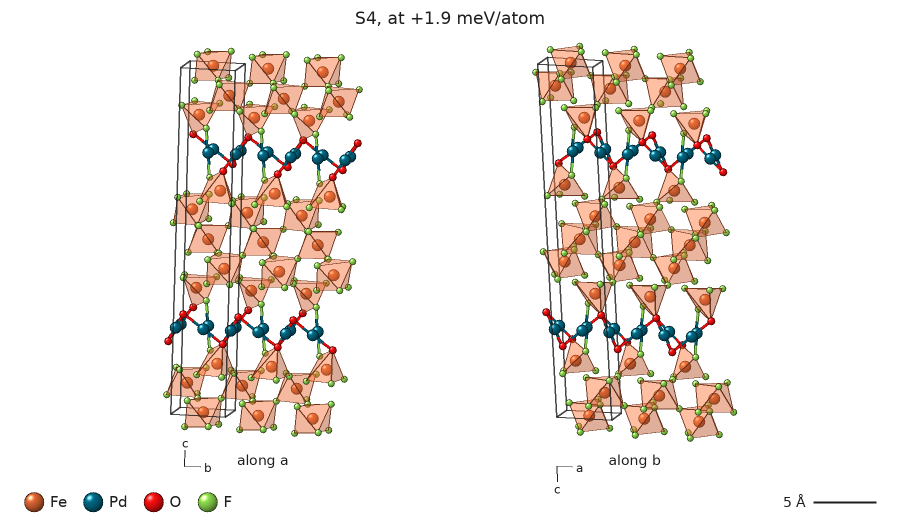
S4, at +1.9 meV/atom, seen along a (left) and along b (right), with its conventional cell outlined. Polyhedra are drawn round Fe.

S5, with 50 atoms in the cell that was calculated:
Cc; a 9.515, b 5.372, c 27.318, α 90.0, β 90.9, γ 90.0
Fe 4a 0.479 0.475 0.612
Fe 4a 0.166 0.523 0.906
Fe 4a 0.149 0.497 0.684
Fe 4a 0.322 0.001 0.259
Fe 4a 0.496 0.501 0.833
Pd 4a 0.072 0.059 0.006
Pd 4a 0.322 0.692 0.509
Pd 4a 0.072 0.559 0.012
Pd 4a 0.322 0.202 0.509
O 4a 0.157 0.324 0.963
O 4a 0.487 0.676 0.555
F 4a 0.425 0.709 0.782
F 4a 0.220 0.711 0.236
F 4a 0.448 0.794 0.296
F 4a 0.354 0.777 0.080
F 4a 0.457 0.020 0.706
F 4a 0.306 0.486 0.859
F 4a 0.045 0.708 0.371
F 4a 0.101 0.292 0.128
F 4a 0.197 0.792 0.721
F 4a 0.188 0.978 0.811
F 4a 0.044 0.790 0.889
F 4a 0.101 0.794 0.146
F 4a 0.339 0.513 0.658
F 4a 0.289 0.776 0.937
Fe has 5 or 6 O/F at 1.87–1.98 Å; Pd has 2 O/F at 1.98–2.02 Å; Pd–Pd contacts of 2.63 Å.
Volume 13.96 Å³/atom. Energy +2.1 meV/atom.
By those neighbours, the Fe polyhedra share corners with one another and form sheets; the Pd polyhedra share corners with one another and form isolated groups and sheets. All the bonds between cations and anions together form a three-dimensional network.

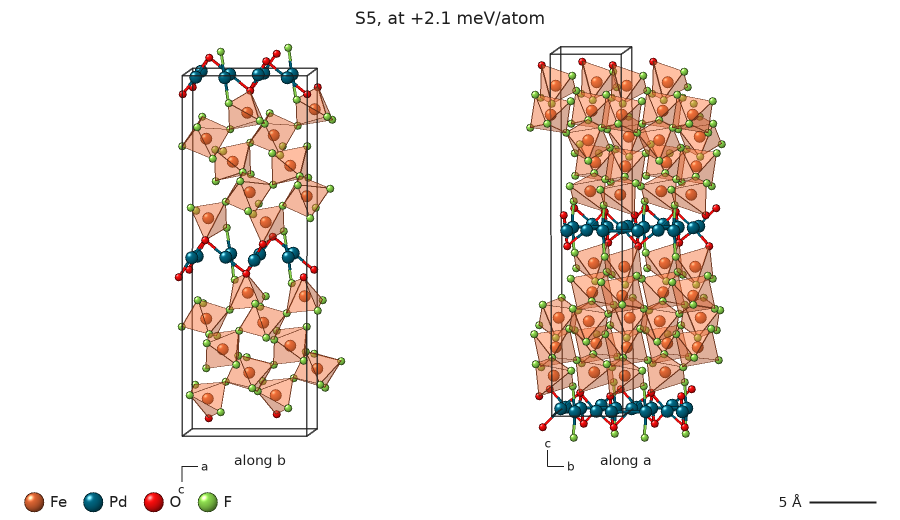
S5, at +2.1 meV/atom, seen along b (left) and along a (right), with its conventional cell outlined. Polyhedra are drawn round Fe.

S6, with 50 atoms in the cell that was calculated:
P1; a 5.371, b 5.463, c 27.465, α 86.8, β 88.8, γ 60.6
Fe 0.962 0.948 0.390
Fe 0.325 0.383 0.097
Fe 0.008 0.923 0.891
Fe 0.276 0.412 0.596
Fe 0.315 0.302 0.318
Fe 0.642 0.667 0.743
Fe 0.318 0.307 0.818
Fe 0.972 0.029 0.169
Fe 0.644 0.665 0.243
Fe 0.966 0.028 0.669
Pd 0.952 0.220 0.997
Pd 0.338 0.611 0.492
Pd 0.450 0.221 0.991
Pd 0.846 0.613 0.493
Pd 0.948 0.722 0.995
Pd 0.334 0.112 0.490
Pd 0.835 0.112 0.495
Pd 0.439 0.719 0.994
O 0.130 0.380 0.040
O 0.155 0.952 0.447
O 0.484 0.271 0.538
O 0.801 0.061 0.949
F 0.252 0.874 0.220
F 0.823 0.291 0.719
F 0.302 0.770 0.706
F 0.381 0.801 0.922
F 0.529 0.924 0.296
F 0.146 0.655 0.143
F 0.633 0.279 0.631
F 0.109 0.123 0.844
F 0.562 0.406 0.281
F 0.758 0.407 0.191
F 0.834 0.692 0.421
F 0.713 0.138 0.113
F 0.175 0.212 0.643
F 0.651 0.056 0.856
F 0.141 0.676 0.343
F 0.791 0.806 0.690
F 0.725 0.925 0.206
F 0.982 0.564 0.780
F 0.492 0.529 0.797
F 0.072 0.198 0.355
F 0.461 0.044 0.767
F 0.036 0.457 0.266
F 0.574 0.194 0.374
F 0.452 0.639 0.066
F 0.152 0.548 0.873
F 0.132 0.787 0.613
F 0.903 0.532 0.564
F 0.215 0.133 0.132
Fe has 5 or 6 O/F at 1.87–1.98 Å; Pd has 2 O/F at 1.98–2.02 Å; Pd–Pd contacts of 2.63 Å.
Volume 14.02 Å³/atom. Energy +2.5 meV/atom.
By those neighbours, the Fe polyhedra share corners with one another and form sheets; the Pd polyhedra share corners with one another and form isolated groups and sheets. All the bonds between cations and anions together form a three-dimensional network.

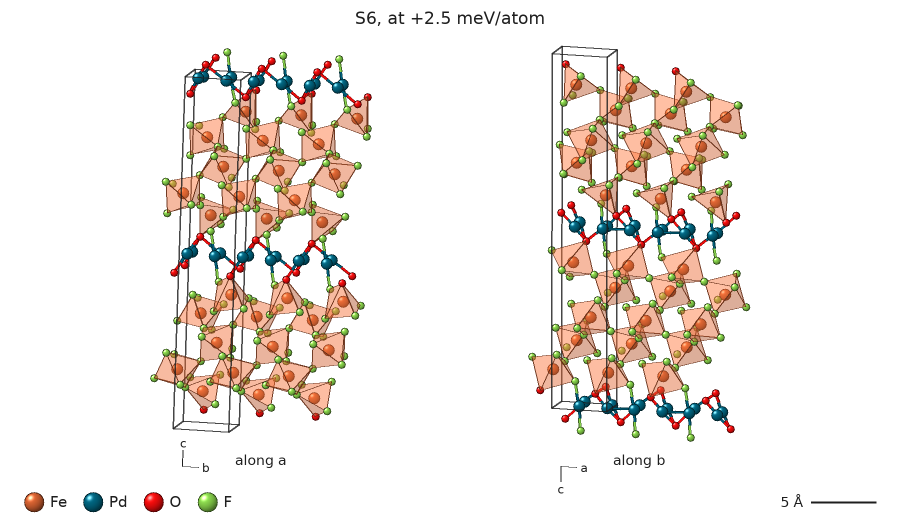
S6, at +2.5 meV/atom, seen along a (left) and along b (right), with its conventional cell outlined. Polyhedra are drawn round Fe.

S7, with 50 atoms in the cell that was calculated:
P1; a 5.392, b 5.419, c 27.749, α 86.2, β 88.0, γ 61.6
Fe 0.801 0.964 0.388
Fe 0.148 0.462 0.095
Fe 0.968 0.013 0.891
Fe 0.320 0.467 0.595
Fe 0.133 0.350 0.316
Fe 0.625 0.737 0.745
Fe 0.291 0.371 0.819
Fe 0.816 0.075 0.168
Fe 0.474 0.713 0.242
Fe 0.965 0.109 0.669
Pd 0.906 0.172 0.996
Pd 0.014 0.772 0.491
Pd 0.906 0.670 0.992
Pd 0.015 0.270 0.490
Pd 0.408 0.173 0.990
Pd 0.515 0.767 0.491
Pd 0.513 0.270 0.490
Pd 0.393 0.675 0.993
O 0.088 0.330 0.038
O 0.843 0.112 0.445
O 0.186 0.430 0.535
O 0.756 0.013 0.947
F 0.673 0.339 0.217
F 0.792 0.956 0.715
F 0.758 0.479 0.693
F 0.118 0.258 0.873
F 0.230 0.605 0.279
F 0.916 0.326 0.131
F 0.139 0.748 0.639
F 0.619 0.265 0.858
F 0.749 0.571 0.294
F 0.718 0.820 0.204
F 0.035 0.097 0.353
F 0.913 0.834 0.113
F 0.673 0.207 0.621
F 0.338 0.761 0.922
F 0.510 0.170 0.343
F 0.282 0.983 0.710
F 0.199 0.853 0.190
F 0.473 0.995 0.796
F 0.962 0.482 0.780
F 0.551 0.832 0.421
F 0.444 0.523 0.770
F 0.275 0.086 0.266
F 0.036 0.592 0.370
F 0.402 0.592 0.064
F 0.079 0.745 0.845
F 0.152 0.250 0.624
F 0.479 0.696 0.562
F 0.439 0.254 0.140
Fe has 5 or 6 O/F at 1.87–1.99 Å; Pd has 2 O/F at 1.98–2.03 Å; Pd–Pd contacts of 2.64 Å.
Volume 14.23 Å³/atom. Energy +3.1 meV/atom.
By those neighbours, the Fe polyhedra share corners with one another and form sheets; the Pd polyhedra share corners with one another and form isolated groups and sheets. All the bonds between cations and anions together form a three-dimensional network.

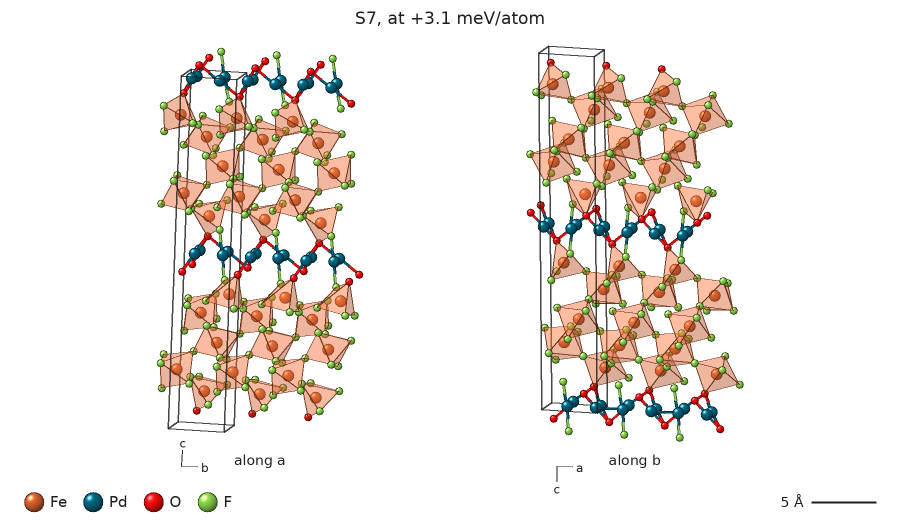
S7, at +3.1 meV/atom, seen along a (left) and along b (right), with its conventional cell outlined. Polyhedra are drawn round Fe.

S8, with 50 atoms in the cell that was calculated:
P1; a 5.369, b 5.438, c 28.069, α 85.4, β 87.9, γ 61.7
Fe 0.817 0.944 0.387
Fe 0.153 0.475 0.098
Fe 0.964 0.984 0.893
Fe 0.274 0.506 0.592
Fe 0.146 0.339 0.316
Fe 0.609 0.753 0.742
Fe 0.282 0.378 0.818
Fe 0.824 0.081 0.169
Fe 0.485 0.710 0.242
Fe 0.933 0.130 0.666
Pd 0.909 0.196 0.998
Pd 0.038 0.729 0.490
Pd 0.907 0.696 0.996
Pd 0.038 0.229 0.489
Pd 0.411 0.198 0.993
Pd 0.539 0.728 0.488
Pd 0.538 0.229 0.489
Pd 0.395 0.699 0.996
O 0.091 0.351 0.040
O 0.865 0.074 0.445
O 0.210 0.385 0.534
O 0.758 0.041 0.951
F 0.685 0.341 0.218
F 0.829 0.875 0.701
F 0.283 0.962 0.700
F 0.145 0.148 0.854
F 0.243 0.595 0.279
F 0.924 0.333 0.132
F 0.094 0.858 0.617
F 0.614 0.222 0.859
F 0.761 0.564 0.294
F 0.727 0.824 0.206
F 0.046 0.088 0.353
F 0.918 0.843 0.115
F 0.589 0.258 0.628
F 0.338 0.790 0.926
F 0.525 0.154 0.343
F 0.487 0.085 0.777
F 0.209 0.855 0.191
F 0.943 0.539 0.781
F 0.723 0.422 0.707
F 0.570 0.803 0.418
F 0.394 0.633 0.786
F 0.283 0.078 0.267
F 0.056 0.576 0.370
F 0.407 0.610 0.066
F 0.055 0.652 0.865
F 0.039 0.378 0.628
F 0.513 0.653 0.558
F 0.446 0.262 0.142
Fe has 5 or 6 O/F at 1.87–1.99 Å; Pd has 2 O/F at 1.98–2.04 Å; Pd–Pd contacts of 2.63 Å.
Volume 14.38 Å³/atom. Energy +4.3 meV/atom.
By those neighbours, the Fe polyhedra share corners with one another and form sheets; the Pd polyhedra share corners with one another and form isolated groups and sheets. All the bonds between cations and anions together form a three-dimensional network.

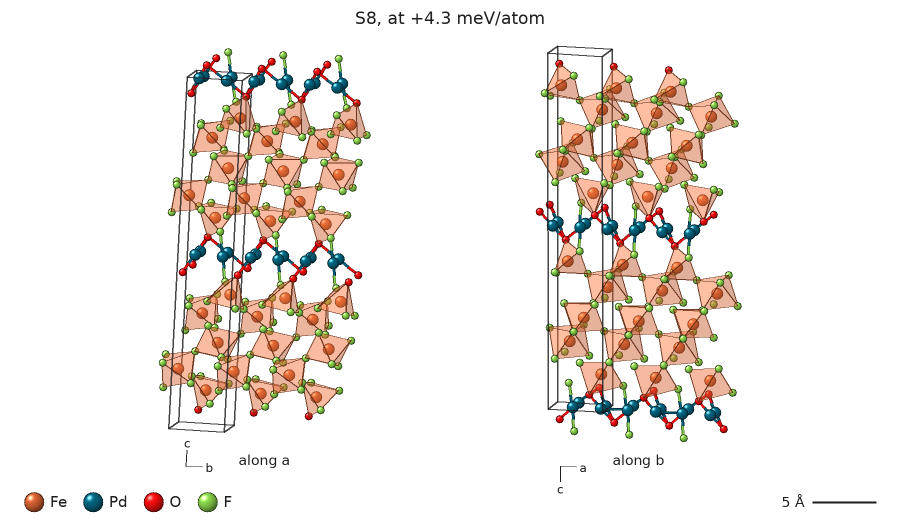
S8, at +4.3 meV/atom, seen along a (left) and along b (right), with its conventional cell outlined. Polyhedra are drawn round Fe.

S9, with 50 atoms in the cell that was calculated:
P1; a 5.413, b 5.417, c 27.520, α 91.2, β 90.0, γ 119.4
Fe 0.727 0.769 0.391
Fe 0.008 0.422 0.095
Fe 0.604 0.701 0.890
Fe 0.917 0.270 0.597
Fe 0.030 0.428 0.318
Fe 0.261 0.986 0.744
Fe 0.929 0.331 0.818
Fe 0.682 0.743 0.168
Fe 0.360 0.089 0.243
Fe 0.594 0.640 0.670
Pd 0.304 0.345 0.992
Pd 0.672 0.086 0.493
Pd 0.803 0.346 0.989
Pd 0.160 0.083 0.494
Pd 0.805 0.848 0.995
Pd 0.175 0.585 0.491
Pd 0.673 0.584 0.497
Pd 0.304 0.834 0.992
O 0.979 0.203 0.038
O 0.520 0.749 0.448
O 0.859 0.420 0.539
O 0.629 0.521 0.947
F 0.553 0.889 0.220
F 0.461 0.370 0.720
F 0.506 0.893 0.706
F 0.357 0.832 0.921
F 0.170 0.795 0.290
F 0.791 0.080 0.131
F 0.685 0.392 0.632
F 0.316 0.512 0.843
F 0.668 0.305 0.288
F 0.572 0.390 0.199
F 0.103 0.017 0.423
F 0.769 0.573 0.111
F 0.209 0.462 0.643
F 0.839 0.579 0.856
F 0.853 0.051 0.345
F 0.984 0.859 0.691
F 0.058 0.894 0.195
F 0.016 0.078 0.781
F 0.539 0.112 0.797
F 0.377 0.549 0.354
F 0.060 0.601 0.767
F 0.166 0.288 0.266
F 0.872 0.526 0.375
F 0.252 0.792 0.063
F 0.845 0.082 0.874
F 0.682 0.889 0.614
F 0.172 0.151 0.566
F 0.299 0.554 0.141
Fe has 5 or 6 O/F at 1.87–2.00 Å; Pd has 2 O/F at 1.98–2.03 Å.
Volume 14.06 Å³/atom. Energy +4.5 meV/atom.
By those neighbours, the Fe polyhedra share corners with one another and form sheets; the Pd polyhedra share corners with one another and form isolated groups and sheets. All the bonds between cations and anions together form a three-dimensional network.

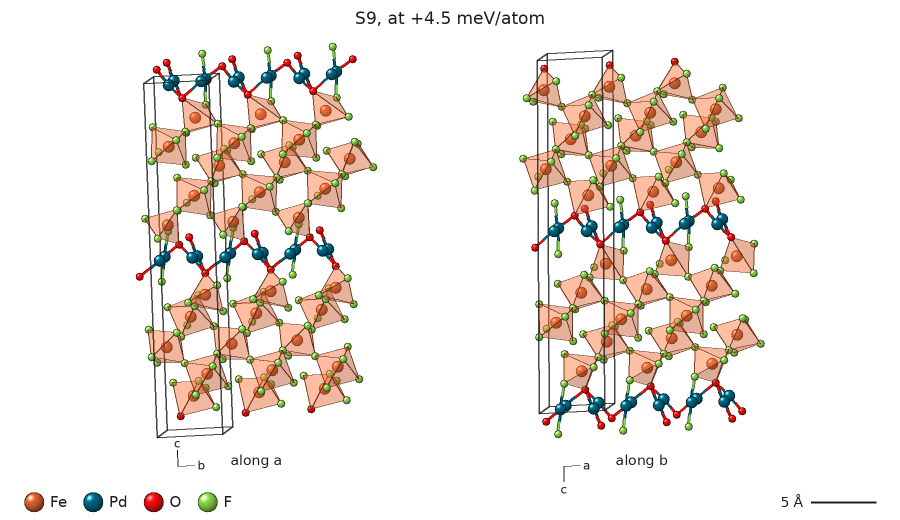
S9, at +4.5 meV/atom, seen along a (left) and along b (right), with its conventional cell outlined. Polyhedra are drawn round Fe.

S10, with 50 atoms in the cell that was calculated:
P1; a 5.400, b 5.476, c 27.746, α 90.7, β 90.1, γ 119.5
Fe 0.181 0.037 0.609
Fe 0.875 0.423 0.905
Fe 0.182 0.036 0.109
Fe 0.876 0.423 0.405
Fe 0.836 0.378 0.682
Fe 0.508 0.730 0.257
Fe 0.837 0.377 0.182
Fe 0.189 0.083 0.832
Fe 0.508 0.731 0.757
Fe 0.190 0.082 0.332
Pd 0.323 0.230 0.004
Pd 0.821 0.731 0.507
Pd 0.821 0.730 0.007
Pd 0.323 0.232 0.504
Pd 0.823 0.229 0.010
Pd 0.310 0.732 0.507
Pd 0.822 0.231 0.510
Pd 0.310 0.730 0.007
O 0.672 0.400 0.962
O 0.002 0.061 0.552
O 0.672 0.402 0.462
O 0.002 0.059 0.052
F 0.366 0.462 0.810
F 0.360 0.952 0.286
F 0.367 0.462 0.310
F 0.053 0.269 0.141
F 0.636 0.500 0.725
F 0.006 0.178 0.884
F 0.983 0.706 0.359
F 0.556 0.282 0.131
F 0.140 0.506 0.728
F 0.360 0.953 0.786
F 0.052 0.271 0.640
F 0.984 0.707 0.860
F 0.515 0.187 0.373
F 0.325 0.803 0.078
F 0.556 0.283 0.631
F 0.865 0.963 0.290
F 0.864 0.963 0.790
F 0.634 0.997 0.205
F 0.140 0.504 0.228
F 0.325 0.805 0.578
F 0.637 0.499 0.225
F 0.634 0.999 0.705
F 0.006 0.754 0.655
F 0.251 0.657 0.937
F 0.007 0.752 0.155
F 0.008 0.178 0.384
F 0.251 0.658 0.436
F 0.515 0.189 0.873
Fe has 5 or 6 O/F at 1.87–1.98 Å; Pd has 2 O/F at 1.99–2.02 Å.
Volume 14.28 Å³/atom. Energy +4.9 meV/atom.
By those neighbours, the Fe polyhedra share corners with one another and form sheets; the Pd polyhedra share corners with one another and form isolated groups and sheets. All the bonds between cations and anions together form a three-dimensional network.

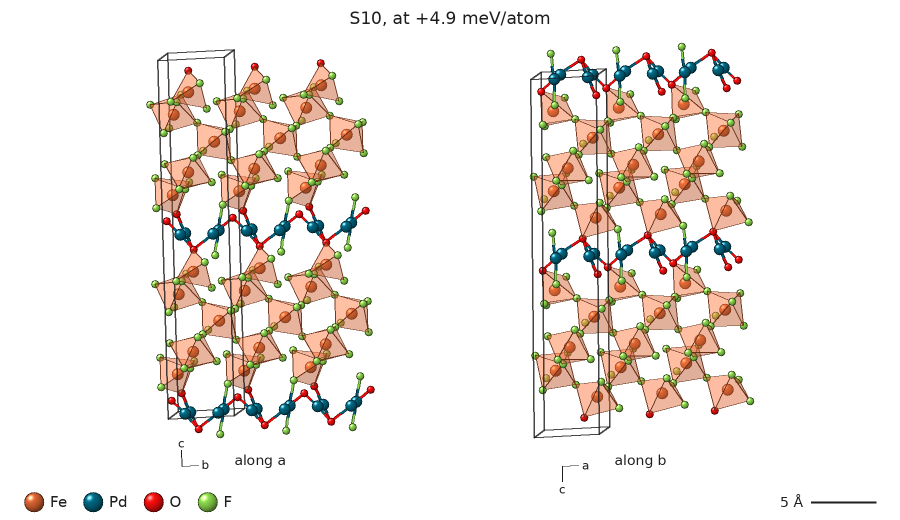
S10, at +4.9 meV/atom, seen along a (left) and along b (right), with its conventional cell outlined. Polyhedra are drawn round Fe.

S11, with 50 atoms in the cell that was calculated:
P1; a 5.394, b 5.474, c 27.814, α 92.2, β 90.1, γ 119.5
Fe 0.143 0.021 0.391
Fe 0.396 0.527 0.095
Fe 0.178 0.991 0.891
Fe 0.458 0.550 0.595
Fe 0.442 0.637 0.318
Fe 0.798 0.271 0.743
Fe 0.486 0.637 0.818
Fe 0.079 0.911 0.168
Fe 0.763 0.274 0.243
Fe 0.120 0.904 0.668
Pd 0.137 0.820 0.996
Pd 0.088 0.223 0.493
Pd 0.136 0.321 0.992
Pd 0.092 0.724 0.495
Pd 0.638 0.820 0.990
Pd 0.580 0.226 0.494
Pd 0.591 0.724 0.490
Pd 0.624 0.318 0.992
O 0.322 0.659 0.038
O 0.937 0.886 0.448
O 0.275 0.562 0.538
O 0.982 0.982 0.948
F 0.949 0.649 0.218
F 0.426 0.039 0.714
F 0.918 0.529 0.691
F 0.814 0.749 0.859
F 0.081 0.389 0.287
F 0.700 0.712 0.140
F 0.288 0.275 0.641
F 0.308 0.742 0.870
F 0.583 0.403 0.290
F 0.453 0.148 0.196
F 0.789 0.873 0.354
F 0.168 0.153 0.113
F 0.332 0.788 0.626
F 0.559 0.233 0.921
F 0.259 0.834 0.346
F 0.923 0.034 0.711
F 0.963 0.157 0.199
F 0.661 0.012 0.795
F 0.652 0.498 0.772
F 0.517 0.145 0.423
F 0.157 0.511 0.776
F 0.572 0.899 0.267
F 0.290 0.395 0.373
F 0.644 0.400 0.062
F 0.280 0.265 0.845
F 0.835 0.801 0.616
F 0.599 0.311 0.564
F 0.194 0.679 0.132
Fe has 5 or 6 O/F at 1.87–1.99 Å; Pd has 2 O/F at 1.98–2.02 Å; Pd–Pd contacts of 2.64 Å.
Volume 14.28 Å³/atom. Energy +5.5 meV/atom.
By those neighbours, the Fe polyhedra share corners with one another and form sheets; the Pd polyhedra share corners with one another and form isolated groups and sheets. All the bonds between cations and anions together form a three-dimensional network.

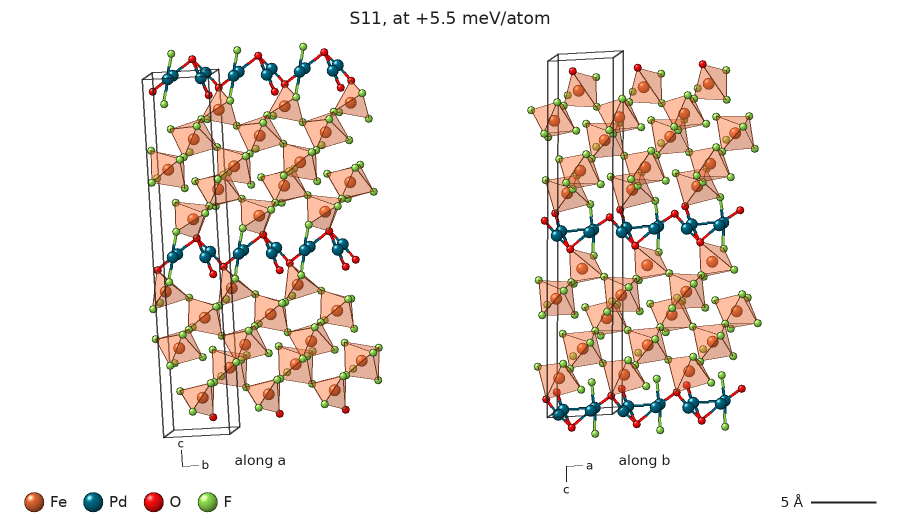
S11, at +5.5 meV/atom, seen along a (left) and along b (right), with its conventional cell outlined. Polyhedra are drawn round Fe.

S12, with 50 atoms in the cell that was calculated:
P1; a 5.439, b 5.440, c 27.909, α 89.1, β 89.1, γ 60.3
Fe 0.944 0.410 0.391
Fe 0.308 0.754 0.096
Fe 0.773 0.222 0.891
Fe 0.119 0.584 0.596
Fe 0.278 0.733 0.318
Fe 0.466 0.904 0.743
Fe 0.127 0.557 0.818
Fe 0.972 0.400 0.169
Fe 0.625 0.062 0.244
Fe 0.795 0.250 0.669
Pd 0.098 0.930 0.993
Pd 0.679 0.344 0.496
Pd 0.097 0.433 0.993
Pd 0.698 0.828 0.493
Pd 0.599 0.431 0.994
Pd 0.182 0.847 0.490
Pd 0.184 0.342 0.493
Pd 0.595 0.934 0.993
O 0.267 0.600 0.038
O 0.001 0.197 0.449
O 0.328 0.525 0.538
O 0.929 0.262 0.948
F 0.850 0.201 0.212
F 0.113 0.133 0.711
F 0.615 0.127 0.714
F 0.640 0.983 0.923
F 0.894 0.913 0.296
F 0.594 0.577 0.141
F 0.984 0.342 0.617
F 0.952 0.936 0.845
F 0.391 0.411 0.277
F 0.355 0.194 0.192
F 0.700 0.777 0.423
F 0.082 0.613 0.127
F 0.001 0.871 0.641
F 0.908 0.451 0.859
F 0.657 0.525 0.345
F 0.615 0.634 0.691
F 0.853 0.701 0.213
F 0.334 0.674 0.775
F 0.333 0.174 0.795
F 0.173 0.055 0.358
F 0.830 0.680 0.773
F 0.406 0.905 0.272
F 0.184 0.549 0.370
F 0.544 0.890 0.063
F 0.402 0.464 0.869
F 0.475 0.359 0.628
F 0.751 0.825 0.564
F 0.063 0.122 0.118
Fe has 5 or 6 O/F at 1.88–1.98 Å; Pd has 2 O/F at 1.99–2.04 Å.
Volume 14.35 Å³/atom. Energy +5.8 meV/atom.
By those neighbours, the Fe polyhedra share corners with one another and form sheets; the Pd polyhedra share corners with one another and form isolated groups and sheets. All the bonds between cations and anions together form a three-dimensional network.

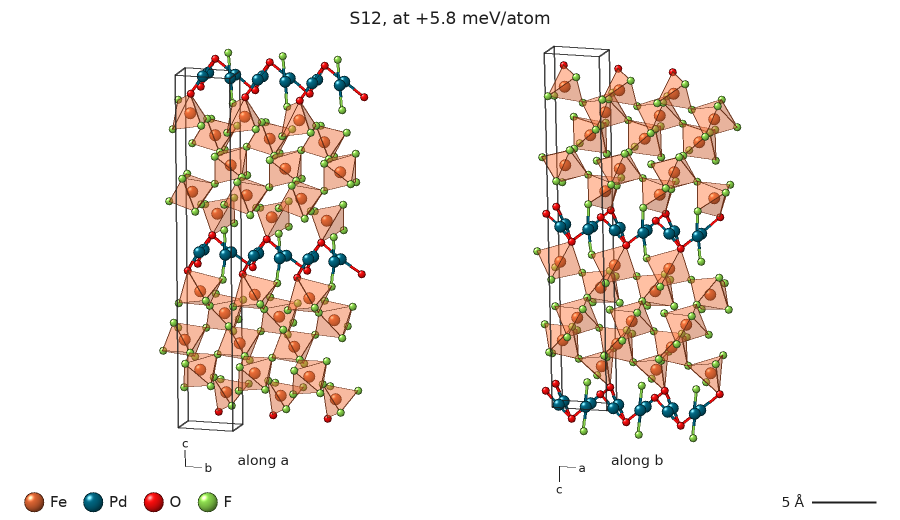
S12, at +5.8 meV/atom, seen along a (left) and along b (right), with its conventional cell outlined. Polyhedra are drawn round Fe.

S13, with 50 atoms in the cell that was calculated:
P1; a 5.377, b 5.483, c 28.059, α 91.6, β 90.4, γ 119.3
Fe 0.139 0.977 0.393
Fe 0.399 0.529 0.092
Fe 0.175 0.000 0.890
Fe 0.451 0.567 0.597
Fe 0.445 0.602 0.319
Fe 0.793 0.284 0.744
Fe 0.481 0.648 0.818
Fe 0.072 0.887 0.166
Fe 0.760 0.246 0.242
Fe 0.114 0.920 0.669
Pd 0.135 0.823 0.994
Pd 0.088 0.252 0.495
Pd 0.133 0.324 0.991
Pd 0.092 0.752 0.498
Pd 0.635 0.823 0.988
Pd 0.579 0.254 0.496
Pd 0.591 0.752 0.492
Pd 0.622 0.322 0.990
O 0.319 0.659 0.036
O 0.937 0.917 0.451
O 0.274 0.587 0.539
O 0.980 0.988 0.947
F 0.869 0.583 0.208
F 0.424 0.054 0.714
F 0.913 0.546 0.692
F 0.811 0.759 0.859
F 0.097 0.460 0.282
F 0.717 0.769 0.130
F 0.279 0.289 0.642
F 0.304 0.751 0.870
F 0.543 0.353 0.284
F 0.431 0.043 0.200
F 0.787 0.740 0.358
F 0.226 0.171 0.118
F 0.322 0.803 0.628
F 0.556 0.239 0.920
F 0.321 0.816 0.357
F 0.921 0.051 0.712
F 0.980 0.134 0.203
F 0.656 0.023 0.795
F 0.644 0.508 0.772
F 0.518 0.180 0.427
F 0.151 0.524 0.776
F 0.642 0.911 0.278
F 0.221 0.308 0.363
F 0.646 0.403 0.060
F 0.276 0.276 0.845
F 0.826 0.818 0.618
F 0.598 0.334 0.566
F 0.166 0.646 0.128
Fe has 5 or 6 O/F at 1.87–1.99 Å; Pd has 2 O/F at 1.98–2.02 Å; Pd–Pd contacts of 2.63–2.64 Å.
Volume 14.43 Å³/atom. Energy +6.1 meV/atom.
By those neighbours, the Fe polyhedra share corners with one another and form sheets; the Pd polyhedra share corners with one another and form isolated groups and sheets. All the bonds between cations and anions together form a three-dimensional network.

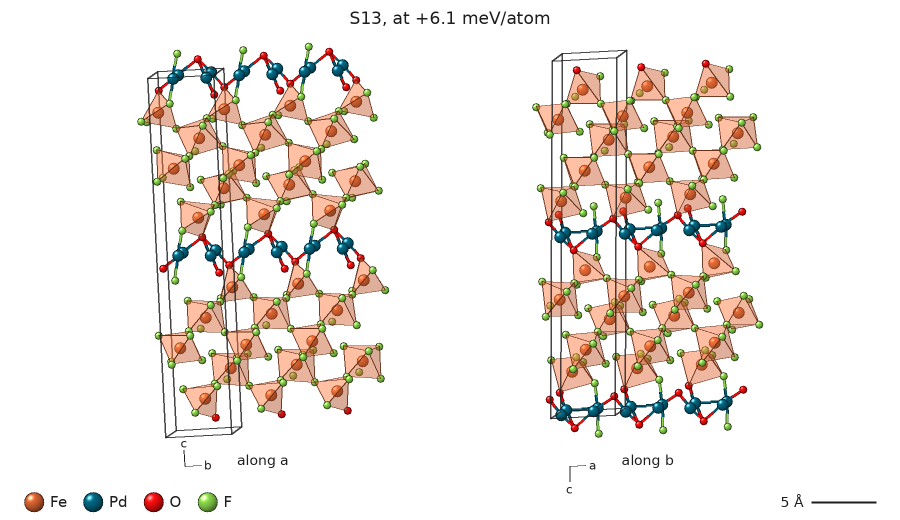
S13, at +6.1 meV/atom, seen along a (left) and along b (right), with its conventional cell outlined. Polyhedra are drawn round Fe.

S14, with 50 atoms in the cell that was calculated:
P-1; a 5.330, b 5.386, c 28.104, α 87.0, β 86.4, γ 63.6
Fe 2i 0.724 0.763 0.897
Fe 2i 0.206 0.192 0.605
Fe 2i 0.117 0.117 0.824
Fe 2i 0.521 0.525 0.250
Fe 2i 0.162 0.157 0.324
Pd 1b 0.000 0.000 0.500
Pd 1c 0.000 0.500 0.000
Pd 1g 0.000 0.500 0.500
Pd 1a 0.000 0.000 0.000
Pd 1f 0.500 0.000 0.500
Pd 1e 0.500 0.500 0.000
Pd 1d 0.500 0.000 0.000
Pd 1h 0.500 0.500 0.500
O 2i 0.314 0.316 0.545
O 2i 0.838 0.830 0.955
F 2i 0.572 0.163 0.709
F 2i 0.665 0.704 0.203
F 2i 0.629 0.218 0.207
F 2i 0.960 0.945 0.343
F 2i 0.021 0.027 0.570
F 2i 0.098 0.549 0.141
F 2i 0.424 0.023 0.376
F 2i 0.849 0.269 0.775
F 2i 0.633 0.643 0.702
F 2i 0.909 0.942 0.857
F 2i 0.064 0.542 0.633
F 2i 0.634 0.988 0.122
F 2i 0.108 0.668 0.724
F 2i 0.545 0.545 0.930
Fe has 5 or 6 O/F at 1.87–1.98 Å; Pd has 2 O/F at 1.98–2.03 Å.
Volume 14.41 Å³/atom. Energy +6.6 meV/atom.
By those neighbours, the Fe polyhedra share corners with one another and form sheets; the Pd polyhedra share corners with one another and form isolated groups and sheets. All the bonds between cations and anions together form a three-dimensional network.

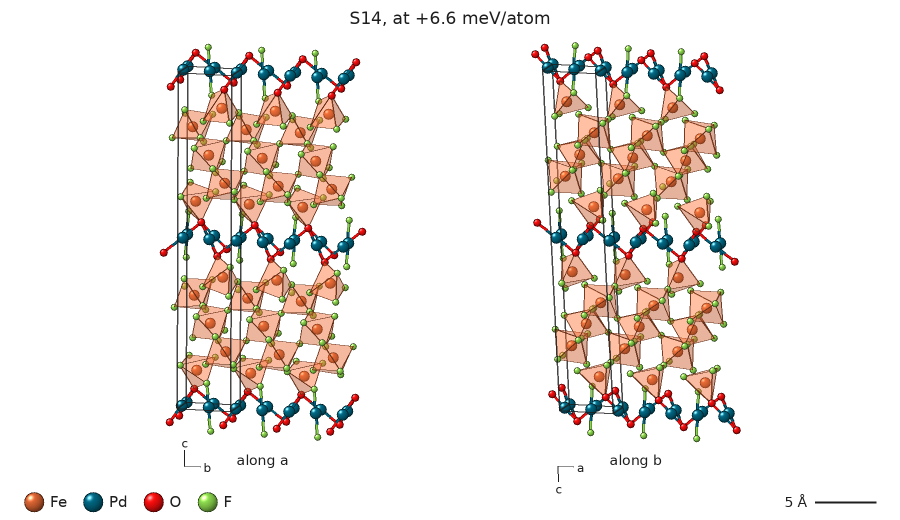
S14, at +6.6 meV/atom, seen along a (left) and along b (right), with its conventional cell outlined. Polyhedra are drawn round Fe.

S15, with 50 atoms in the cell that was calculated:
P1; a 5.349, b 5.398, c 27.979, α 89.3, β 87.9, γ 62.5
Fe 0.465 0.834 0.355
Fe 0.760 0.203 0.648
Fe 0.163 0.665 0.857
Fe 0.748 0.303 0.150
Fe 0.771 0.174 0.426
Fe 0.106 0.641 0.077
Fe 0.804 0.328 0.929
Fe 0.419 0.867 0.574
Fe 0.094 0.517 0.500
Fe 0.454 0.985 0.003
Pd 0.459 0.955 0.753
Pd 0.919 0.525 0.256
Pd 0.459 0.456 0.753
Pd 0.934 0.022 0.256
Pd 0.959 0.956 0.753
Pd 0.432 0.521 0.254
Pd 0.435 0.023 0.251
Pd 0.961 0.454 0.749
O 0.641 0.129 0.709
O 0.271 0.848 0.299
O 0.626 0.197 0.209
O 0.276 0.780 0.798
F 0.757 0.757 0.537
F 0.825 0.813 0.030
F 0.378 0.502 0.128
F 0.605 0.126 0.952
F 0.428 0.267 0.463
F 0.568 0.013 0.621
F 0.908 0.434 0.098
F 0.025 0.021 0.885
F 0.564 0.556 0.401
F 0.101 0.942 0.619
F 0.614 0.077 0.372
F 0.585 0.503 0.606
F 0.885 0.946 0.122
F 0.534 0.466 0.878
F 0.112 0.079 0.388
F 0.303 0.844 0.054
F 0.276 0.715 0.527
F 0.000 0.536 0.908
F 0.355 0.323 0.039
F 0.903 0.319 0.475
F 0.554 0.647 0.967
F 0.946 0.794 0.449
F 0.845 0.594 0.326
F 0.937 0.404 0.679
F 0.982 0.496 0.819
F 0.946 0.460 0.186
F 0.084 0.158 0.976
F 0.218 0.240 0.550
Fe has 5 or 6 O/F at 1.87–1.99 Å; Pd has 2 O/F at 1.98–2.04 Å; Pd–Pd contacts of 2.62 Å.
Volume 14.32 Å³/atom. Energy +7.7 meV/atom.
By those neighbours, the Fe polyhedra share corners with one another and form sheets; the Pd polyhedra share corners with one another and form isolated groups and sheets. All the bonds between cations and anions together form a three-dimensional network.

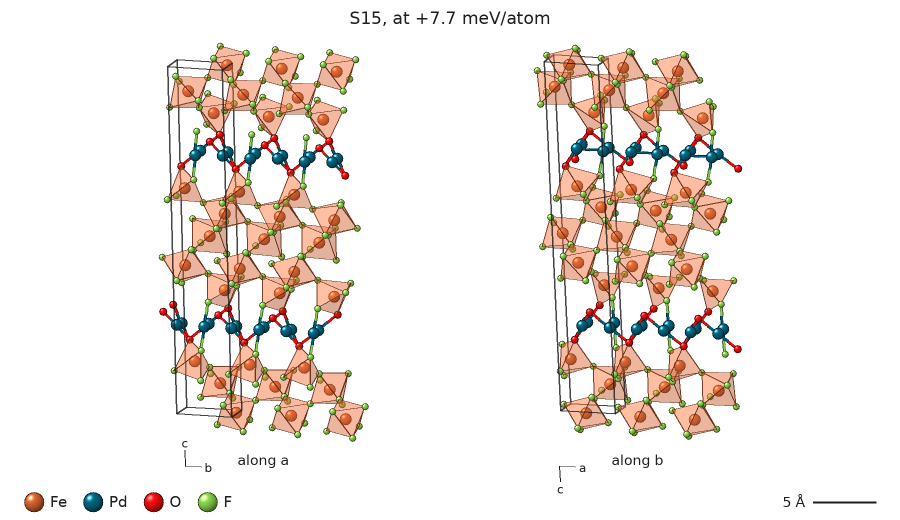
S15, at +7.7 meV/atom, seen along a (left) and along b (right), with its conventional cell outlined. Polyhedra are drawn round Fe.

S16, with 50 atoms in the cell that was calculated:
P1; a 5.368, b 5.419, c 27.966, α 92.7, β 91.4, γ 118.6
Fe 0.189 0.024 0.613
Fe 0.958 0.515 0.906
Fe 0.927 0.917 0.110
Fe 0.696 0.408 0.402
Fe 0.880 0.398 0.686
Fe 0.320 0.670 0.256
Fe 0.630 0.303 0.182
Fe 0.255 0.128 0.834
Fe 0.564 0.761 0.760
Fe 0.004 0.034 0.329
Pd 0.943 0.717 0.008
Pd 0.442 0.716 0.508
Pd 0.943 0.217 0.008
Pd 0.442 0.216 0.508
Pd 0.443 0.217 0.008
Pd 0.942 0.216 0.508
Pd 0.942 0.716 0.508
Pd 0.443 0.717 0.008
O 0.770 0.372 0.963
O 0.285 0.909 0.553
O 0.600 0.523 0.463
O 0.115 0.061 0.053
F 0.431 0.909 0.812
F 0.668 0.771 0.292
F 0.195 0.829 0.307
F 0.293 0.051 0.144
F 0.215 0.660 0.723
F 0.592 0.380 0.872
F 0.802 0.232 0.351
F 0.786 0.544 0.128
F 0.727 0.130 0.734
F 0.915 0.872 0.796
F 0.556 0.163 0.642
F 0.051 0.316 0.859
F 0.885 0.776 0.382
F 0.550 0.793 0.078
F 0.001 0.657 0.634
F 0.157 0.301 0.281
F 0.386 0.391 0.785
F 0.454 0.523 0.203
F 0.499 0.041 0.231
F 0.001 0.193 0.577
F 0.970 0.561 0.220
F 0.689 0.603 0.709
F 0.082 0.200 0.665
F 0.335 0.640 0.938
F 0.835 0.117 0.157
F 0.328 0.270 0.373
F 0.883 0.239 0.438
F 0.098 0.888 0.888
Fe has 5 or 6 O/F at 1.88–1.98 Å; Pd has 2 O/F at 1.99–2.05 Å.
Volume 14.24 Å³/atom. Energy +8.0 meV/atom.
By those neighbours, the Fe polyhedra share corners with one another and form sheets; the Pd polyhedra share corners with one another and form isolated groups and sheets. All the bonds between cations and anions together form a three-dimensional network.

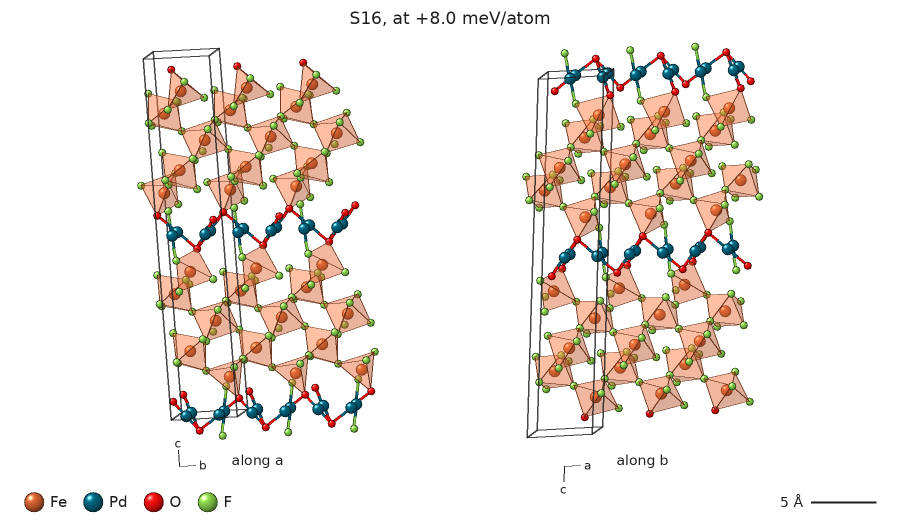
S16, at +8.0 meV/atom, seen along a (left) and along b (right), with its conventional cell outlined. Polyhedra are drawn round Fe.

S17, with 50 atoms in the cell that was calculated:
P-1; a 5.326, b 5.447, c 27.834, α 87.3, β 84.6, γ 61.4
Fe 2i 0.431 0.823 0.355
Fe 2i 0.241 0.691 0.852
Fe 2i 0.707 0.158 0.427
Fe 2i 0.135 0.650 0.074
Fe 1g 0.000 0.500 0.500
Fe 1d 0.500 0.000 0.000
Pd 2i 0.574 0.981 0.750
Pd 2i 0.911 0.519 0.255
Pd 2i 0.578 0.483 0.746
Pd 2i 0.923 0.018 0.256
O 2i 0.748 0.157 0.701
O 2i 0.625 0.195 0.208
F 2i 0.654 0.750 0.538
F 2i 0.873 0.809 0.025
F 2i 0.388 0.521 0.127
F 2i 0.662 0.148 0.949
F 2i 0.431 0.931 0.629
F 2i 0.933 0.443 0.096
F 2i 0.110 0.039 0.882
F 2i 0.513 0.540 0.402
F 2i 0.936 0.936 0.611
F 2i 0.181 0.703 0.522
F 2i 0.406 0.325 0.038
F 2i 0.865 0.773 0.448
F 2i 0.824 0.581 0.326
F 2i 0.048 0.543 0.816
Fe has 5 or 6 O/F at 1.87–1.98 Å; Pd has 2 O/F at 1.98–2.02 Å; Pd–Pd contacts of 2.61 Å.
Volume 14.11 Å³/atom. Energy +8.0 meV/atom.
By those neighbours, the Fe polyhedra share corners with one another and form sheets; the Pd polyhedra share corners with one another and form isolated groups and sheets. All the bonds between cations and anions together form a three-dimensional network.

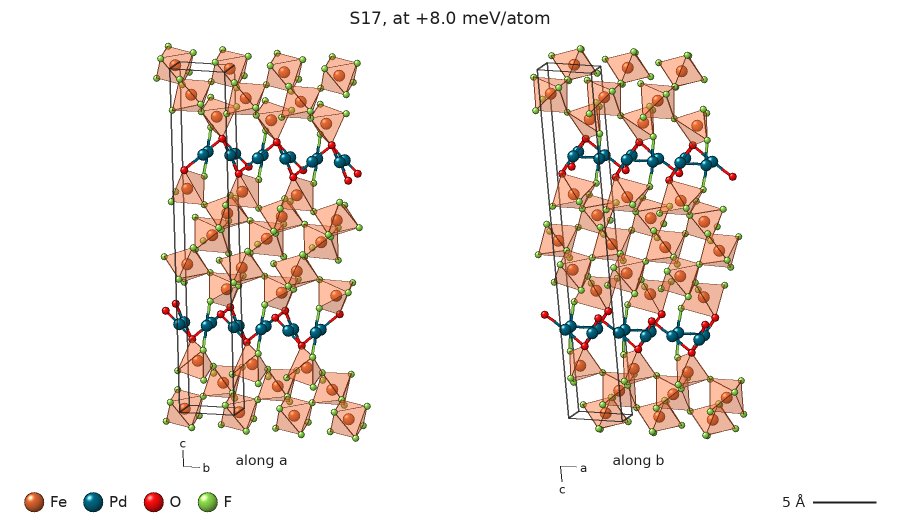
S17, at +8.0 meV/atom, seen along a (left) and along b (right), with its conventional cell outlined. Polyhedra are drawn round Fe.

S18, with 50 atoms in the cell that was calculated:
P1; a 5.388, b 5.389, c 27.765, α 89.0, β 89.0, γ 61.3
Fe 0.113 0.726 0.387
Fe 0.501 0.075 0.094
Fe 0.199 0.771 0.892
Fe 0.548 0.159 0.599
Fe 0.462 0.064 0.314
Fe 0.864 0.473 0.746
Fe 0.524 0.132 0.820
Fe 0.140 0.750 0.166
Fe 0.800 0.410 0.240
Fe 0.210 0.810 0.672
Pd 0.133 0.638 0.996
Pd 0.844 0.429 0.493
Pd 0.134 0.139 0.993
Pd 0.844 0.929 0.493
Pd 0.635 0.140 0.990
Pd 0.343 0.930 0.493
Pd 0.344 0.429 0.493
Pd 0.620 0.653 0.993
O 0.313 0.287 0.038
O 0.667 0.253 0.539
O 0.020 0.606 0.448
O 0.987 0.960 0.948
F 0.927 0.566 0.187
F 0.533 0.556 0.709
F 0.010 0.612 0.695
F 0.847 0.889 0.859
F 0.181 0.233 0.265
F 0.884 0.928 0.111
F 0.419 0.003 0.651
F 0.346 0.387 0.875
F 0.715 0.741 0.277
F 0.416 0.601 0.216
F 0.736 0.927 0.367
F 0.322 0.964 0.142
F 0.347 0.536 0.619
F 0.570 0.652 0.922
F 0.237 0.373 0.358
F 0.041 0.091 0.721
F 0.892 0.076 0.203
F 0.708 0.345 0.799
F 0.673 0.856 0.770
F 0.302 0.892 0.423
F 0.197 0.381 0.783
F 0.660 0.263 0.291
F 0.269 0.855 0.335
F 0.621 0.704 0.064
F 0.309 0.950 0.844
F 0.901 0.035 0.629
F 0.381 0.971 0.563
F 0.382 0.427 0.127
Fe has 5 or 6 O/F at 1.87–1.99 Å; Pd has 2 O/F at 1.98–2.04 Å.
Volume 14.14 Å³/atom. Energy +8.2 meV/atom.
By those neighbours, the Fe polyhedra share corners with one another and form sheets; the Pd polyhedra share corners with one another and form isolated groups and sheets. All the bonds between cations and anions together form a three-dimensional network.

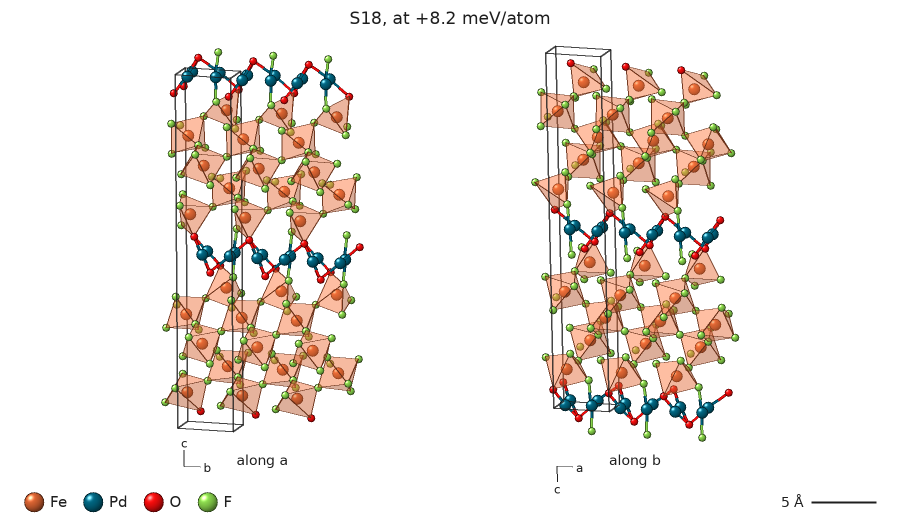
S18, at +8.2 meV/atom, seen along a (left) and along b (right), with its conventional cell outlined. Polyhedra are drawn round Fe.

S19, with 25 atoms in the cell that was calculated:
P-1; a 5.321, b 5.351, c 14.047, α 88.1, β 87.7, γ 64.0
Fe 2i 0.292 0.795 0.290
Fe 2i 0.650 0.146 0.146
Fe 1c 0.000 0.500 0.000
Pd 1g 0.000 0.500 0.500
Pd 1b 0.000 0.000 0.500
Pd 1f 0.500 0.000 0.500
Pd 1h 0.500 0.500 0.500
O 2i 0.817 0.318 0.589
F 2i 0.148 0.646 0.896
F 2i 0.634 0.660 0.944
F 2i 0.925 0.984 0.247
F 2i 0.552 0.067 0.815
F 2i 0.443 0.436 0.239
F 2i 0.890 0.843 0.068
F 2i 0.475 0.970 0.361
Fe has 5 or 6 O/F at 1.88–1.97 Å; Pd has 2 O/F at 1.98–2.03 Å.
Volume 14.36 Å³/atom. Energy +8.3 meV/atom.
By those neighbours, the Fe polyhedra share corners with one another and form sheets; the Pd polyhedra share corners with one another and form isolated groups and sheets. All the bonds between cations and anions together form a three-dimensional network.

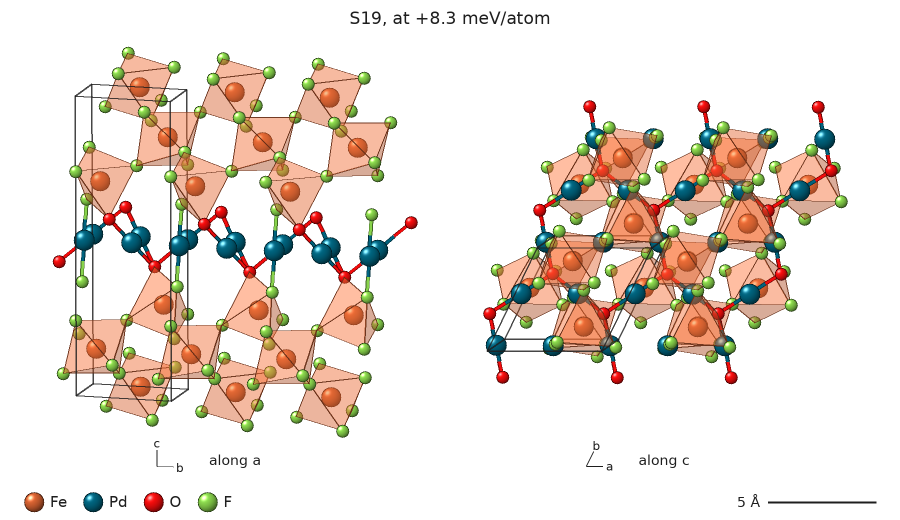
S19, at +8.3 meV/atom, seen along a (left) and along c (right), with its conventional cell outlined. Polyhedra are drawn round Fe.

S20, with 50 atoms in the cell that was calculated:
P1; a 5.373, b 5.394, c 27.915, α 85.4, β 87.5, γ 62.0
Fe 0.943 0.000 0.609
Fe 0.583 0.479 0.900
Fe 0.033 0.044 0.107
Fe 0.408 0.502 0.406
Fe 0.607 0.608 0.681
Fe 0.341 0.310 0.257
Fe 0.679 0.680 0.181
Fe 0.918 0.872 0.828
Fe 0.263 0.240 0.755
Fe 0.998 0.951 0.334
Pd 0.799 0.270 0.003
Pd 0.242 0.695 0.507
Pd 0.298 0.770 0.003
Pd 0.743 0.196 0.506
Pd 0.799 0.770 0.003
Pd 0.245 0.192 0.508
Pd 0.742 0.696 0.507
Pd 0.300 0.269 0.003
O 0.627 0.614 0.958
O 0.913 0.853 0.552
O 0.568 0.544 0.462
O 0.970 0.925 0.048
F 0.062 0.611 0.779
F 0.224 0.633 0.295
F 0.092 0.204 0.295
F 0.782 0.927 0.141
F 0.509 0.351 0.718
F 0.817 0.617 0.866
F 0.016 0.665 0.383
F 0.862 0.390 0.135
F 0.991 0.385 0.703
F 0.465 0.869 0.730
F 0.706 0.863 0.643
F 0.294 0.690 0.856
F 0.352 0.841 0.369
F 0.268 0.198 0.073
F 0.703 0.371 0.626
F 0.661 0.060 0.298
F 0.535 0.096 0.807
F 0.025 0.542 0.215
F 0.449 0.991 0.219
F 0.193 0.141 0.578
F 0.581 0.429 0.220
F 0.017 0.129 0.792
F 0.230 0.790 0.654
F 0.334 0.338 0.932
F 0.347 0.781 0.142
F 0.744 0.241 0.376
F 0.307 0.228 0.438
F 0.822 0.109 0.883
Fe has 5 or 6 O/F at 1.87–1.99 Å; Pd has 2 O/F at 1.98–2.03 Å.
Volume 14.24 Å³/atom. Energy +9.5 meV/atom.
By those neighbours, the Fe polyhedra share corners and edges with one another and form sheets; the Pd polyhedra share corners with one another and form isolated groups and sheets. All the bonds between cations and anions together form a three-dimensional network.

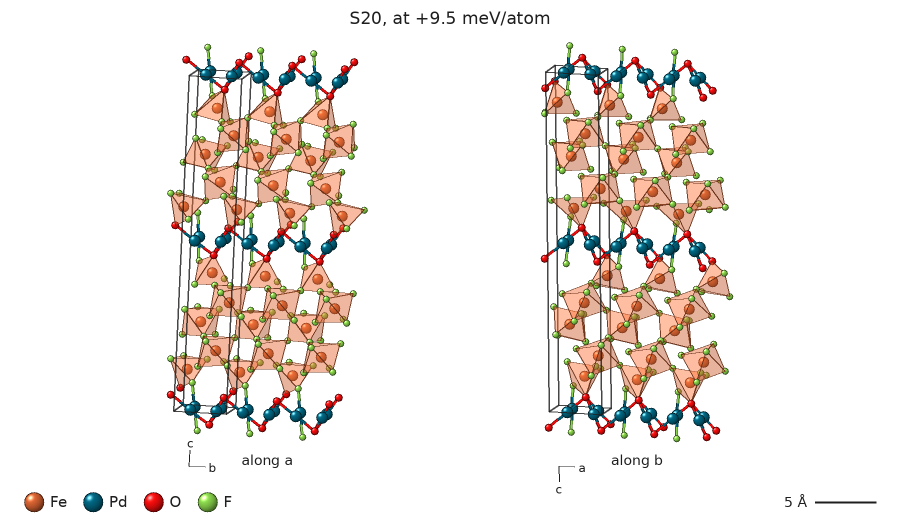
S20, at +9.5 meV/atom, seen along a (left) and along b (right), with its conventional cell outlined. Polyhedra are drawn round Fe.

S21, with 50 atoms in the cell that was calculated:
C2; a 9.426, b 5.398, c 28.021, α 90.0, β 96.5, γ 90.0
Fe 4c 0.072 0.220 0.895
Fe 4c 0.809 0.740 0.602
Fe 4c 0.381 0.225 0.821
Fe 4c 0.814 0.726 0.253
Fe 4c 0.007 0.227 0.326
Pd 4c 0.751 0.414 0.501
Pd 4c 0.752 0.799 0.003
Pd 2b 0.000 0.165 0.500
Pd 2a 0.000 0.532 0.000
Pd 2a 0.000 0.045 0.000
Pd 2b 0.000 0.666 0.500
O 4c 0.186 0.165 0.545
O 4c 0.851 0.064 0.045
F 4c 0.079 0.437 0.724
F 4c 0.715 0.022 0.228
F 4c 0.725 0.517 0.202
F 4c 0.854 0.305 0.364
F 4c 0.035 0.814 0.786
F 4c 0.011 0.432 0.157
F 4c 0.108 0.050 0.381
F 4c 0.090 0.927 0.696
F 4c 0.237 0.157 0.864
F 4c 0.038 0.941 0.126
F 4c 0.019 0.666 0.430
F 4c 0.662 0.644 0.290
F 4c 0.011 0.505 0.930
F 4c 0.122 0.507 0.351
Fe has 5 or 6 O/F at 1.87–1.98 Å; Pd has 2 O/F at 1.98–2.05 Å; Pd–Pd contacts of 2.63 Å.
Volume 14.17 Å³/atom. Energy +9.8 meV/atom.

S22, with 50 atoms in the cell that was calculated:
P1; a 5.387, b 5.392, c 27.920, α 84.7, β 86.6, γ 61.8
Fe 0.989 0.983 0.388
Fe 0.366 0.509 0.097
Fe 0.861 0.309 0.896
Fe 0.486 0.478 0.594
Fe 0.328 0.376 0.316
Fe 0.802 0.713 0.745
Fe 0.456 0.332 0.821
Fe 0.026 0.115 0.169
Fe 0.677 0.746 0.242
Fe 0.151 0.087 0.669
Pd 0.684 0.184 0.996
Pd 0.191 0.779 0.491
Pd 0.185 0.687 0.993
Pd 0.691 0.278 0.490
Pd 0.185 0.184 0.998
Pd 0.691 0.778 0.490
Pd 0.192 0.278 0.490
Pd 0.688 0.674 0.996
O 0.351 0.348 0.041
O 0.023 0.125 0.445
O 0.360 0.432 0.536
O 0.013 0.052 0.951
F 0.882 0.374 0.218
F 0.928 0.958 0.710
F 0.044 0.402 0.707
F 0.203 0.255 0.865
F 0.429 0.635 0.279
F 0.126 0.372 0.131
F 0.221 0.790 0.626
F 0.800 0.068 0.857
F 0.946 0.602 0.295
F 0.926 0.856 0.206
F 0.226 0.120 0.353
F 0.122 0.880 0.114
F 0.826 0.307 0.628
F 0.777 0.651 0.926
F 0.703 0.193 0.343
F 0.492 0.830 0.702
F 0.408 0.890 0.190
F 0.546 0.022 0.783
F 0.118 0.595 0.788
F 0.737 0.844 0.420
F 0.680 0.464 0.781
F 0.473 0.118 0.267
F 0.229 0.611 0.371
F 0.615 0.656 0.067
F 0.483 0.554 0.870
F 0.370 0.220 0.627
F 0.644 0.713 0.561
F 0.649 0.299 0.142
Fe has 5 or 6 O/F at 1.87–1.98 Å; Pd has 2 O/F at 1.99–2.03 Å.
Volume 14.23 Å³/atom. Energy +9.9 meV/atom.

S23, with 50 atoms in the cell that was calculated:
P1; a 5.327, b 5.487, c 27.980, α 86.5, β 84.6, γ 61.0
Fe 0.852 0.030 0.391
Fe 0.360 0.419 0.098
Fe 0.654 0.040 0.888
Fe 0.050 0.429 0.595
Fe 0.246 0.375 0.319
Fe 0.357 0.738 0.741
Fe 0.011 0.378 0.815
Fe 0.983 0.081 0.171
Fe 0.615 0.721 0.245
Fe 0.716 0.085 0.667
Pd 0.678 0.229 0.993
Pd 0.162 0.730 0.493
Pd 0.175 0.730 0.991
Pd 0.659 0.230 0.496
Pd 0.188 0.229 0.993
Pd 0.670 0.730 0.493
Pd 0.161 0.231 0.490
Pd 0.674 0.727 0.995
O 0.478 0.548 0.038
O 0.004 0.059 0.448
O 0.287 0.402 0.538
O 0.842 0.909 0.948
F 0.716 0.432 0.199
F 0.553 0.947 0.718
F 0.568 0.450 0.694
F 0.829 0.261 0.870
F 0.500 0.501 0.288
F 0.214 0.255 0.149
F 0.905 0.716 0.639
F 0.395 0.204 0.837
F 0.996 0.513 0.268
F 0.757 0.913 0.200
F 0.002 0.249 0.355
F 0.220 0.755 0.131
F 0.381 0.210 0.631
F 0.281 0.159 0.923
F 0.474 0.277 0.375
F 0.065 0.958 0.698
F 0.233 0.920 0.222
F 0.124 0.027 0.787
F 0.647 0.546 0.786
F 0.694 0.793 0.423
F 0.151 0.539 0.764
F 0.490 0.010 0.292
F 0.038 0.744 0.347
F 0.143 0.298 0.063
F 0.883 0.704 0.855
F 0.901 0.183 0.611
F 0.686 0.667 0.563
F 0.738 0.198 0.116
Fe has 5 or 6 O/F at 1.87–1.99 Å; Pd has 2 O/F at 1.98–2.03 Å; Pd–Pd contacts of 2.61–2.62 Å.
Volume 14.23 Å³/atom. Energy +10.4 meV/atom.

The lowest state's formation energy from the elements is -1.896 eV per atom. It lies at +146.1 meV/atom against the lowest mixture of the competing phases that were tried. At 0 K in this potential, Fe5Pd4O2F14 is unstable against decomposition into FeF3, FeOF, PdO and Pd. In this potential, at 100, 200, 300, 450, 600, 750 and 900 K Fe5Pd4O2F14 is unstable, and would split into FeF3, FeOF, Pd and PdO.
